# The vibrations of Zn5Fe5Co5Br24O3

The nominal charges in Zn5Fe5Co5Br24O3 are Zn +2, Fe +2, Co +2, Br -1 and O -2. These are the harmonic vibrations of its low states, in a learned interatomic potential.

## S1, at 0.0 meV/atom

Harmonic phonons, in a supercell of 126 atoms: the mean frequency is 4.63 THz and the highest 17.94 THz.
At the few wave vectors tested for instability, no mode lies below 0.3i THz.
The zero-point energy is 28.7 meV/atom. The vibrational free energy is -36.1 meV/atom at 300 K and -370.8 at 900 K, with entropies of 4.59 and 7.80 k per atom.

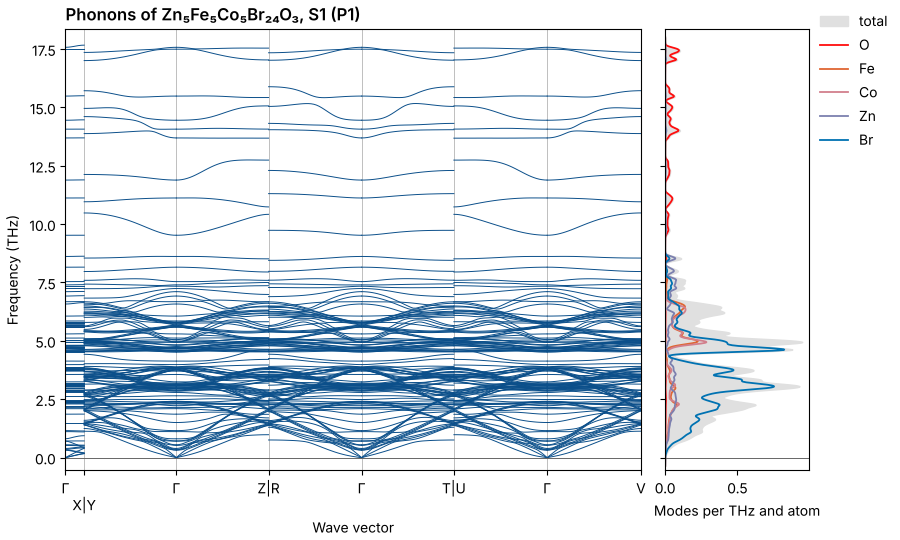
The phonon dispersion of S1, the lowest state, and its density of states by element, from finite displacements in a supercell of 1344 atoms in the learned potential, with no splitting of longitudinal and transverse optical modes at Γ. No branch is imaginary. The top tenth of the frequency range, which ends near 17.6 THz, is 93% O by kinetic energy, and the lowest 15% of the modes are 68% Br.

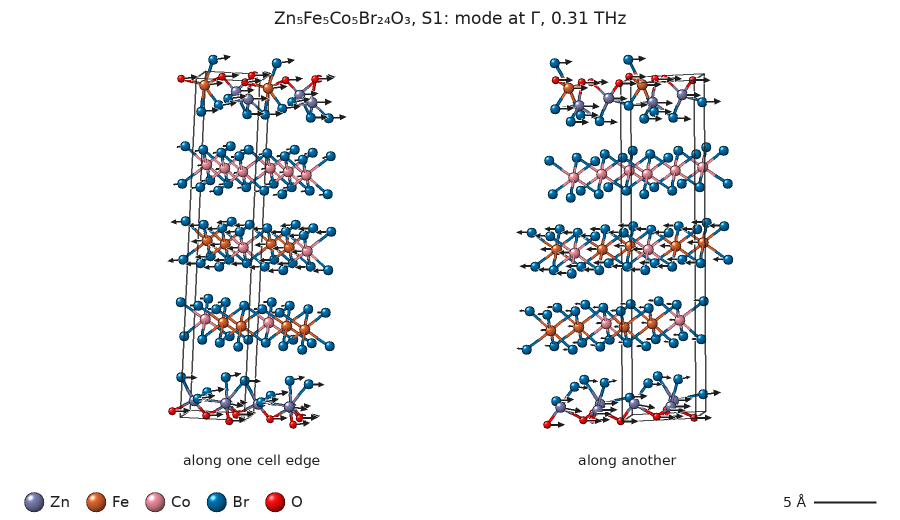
The lowest optical mode at Γ, in S1: 0.31 THz (10 cm⁻¹). By kinetic energy it is 56% Br and 26% Zn. The arrows give the atoms' displacements, much enlarged and seen along two edges of the cell. Those under 15% of the largest are left out.

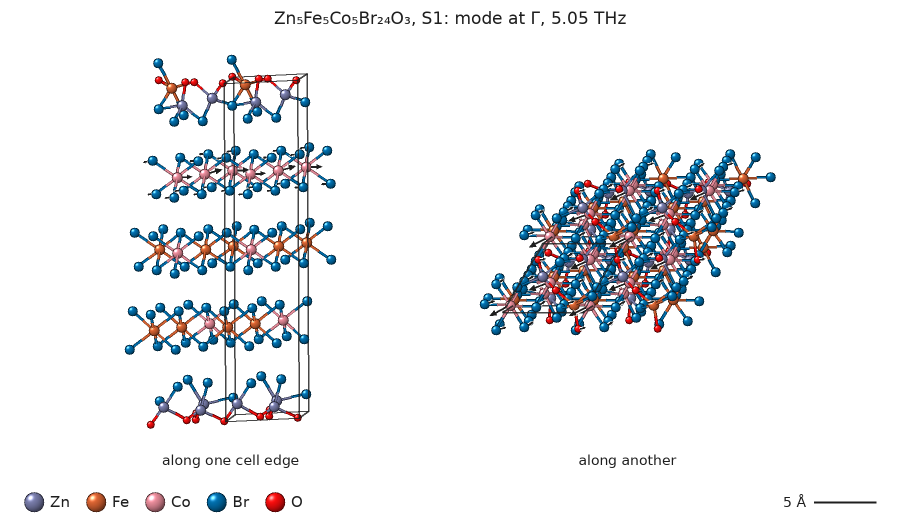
The mode at Γ in which Co carries most of the motion, in S1: 5.05 THz (168 cm⁻¹). By kinetic energy it is 72% Co and 28% Br. The arrows give the atoms' displacements, much enlarged and seen along two edges of the cell. Those under 15% of the largest are left out.

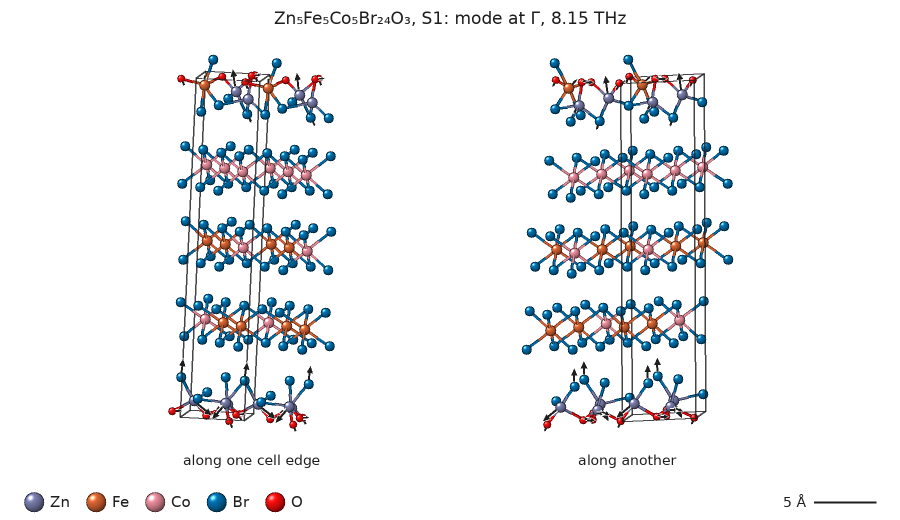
The mode at Γ in which Zn carries most of the motion, in S1: 8.15 THz (272 cm⁻¹). By kinetic energy it is 76% Zn and 18% Br. The arrows give the atoms' displacements, much enlarged and seen along two edges of the cell. Those under 15% of the largest are left out.

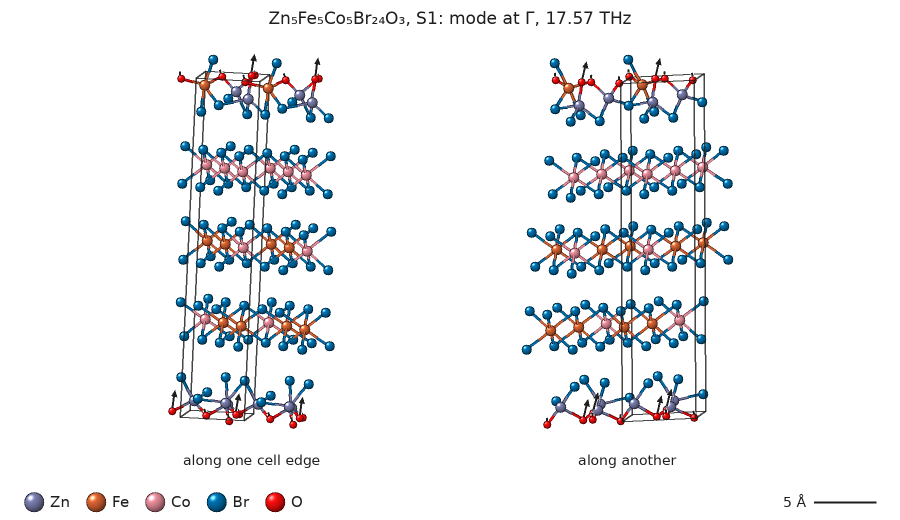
The highest mode at Γ, in S1: 17.57 THz (586 cm⁻¹). By kinetic energy it is 90% O. The arrows give the atoms' displacements, much enlarged and seen along two edges of the cell. Those under 15% of the largest are left out.

## S182, at +1.4 meV/atom

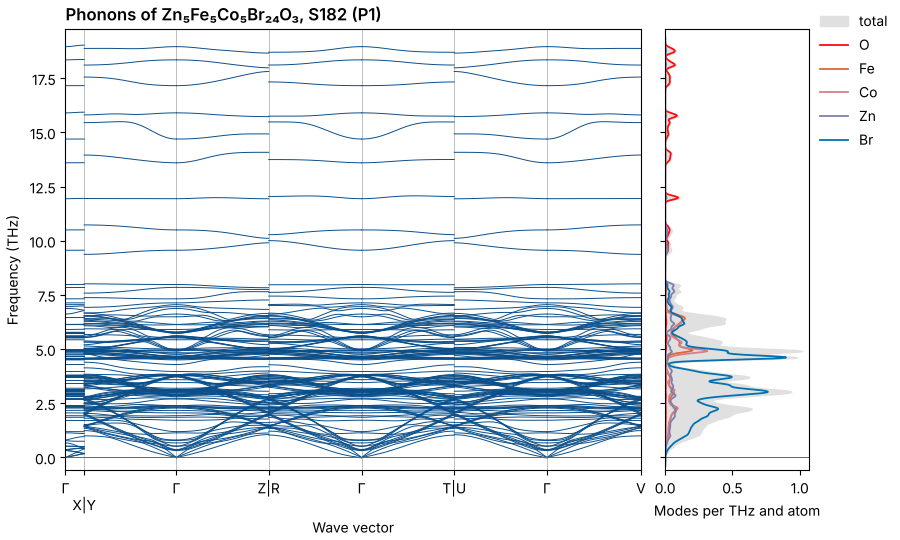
The phonon dispersion of S182, at +1.4 meV/atom, and its density of states by element, from finite displacements in a supercell of 1344 atoms in the learned potential, with no splitting of longitudinal and transverse optical modes at Γ. No branch is imaginary. The top tenth of the frequency range, which ends near 19.0 THz, is 91% O by kinetic energy, and the lowest 15% of the modes are 66% Br.
